# The electronic structure of Ca5Mg4H14S2, state by state (part 2 of 2)

The nominal charges in Ca5Mg4H14S2 are Ca +2, Mg +2, H -1 and S -2. A search with a learned interatomic potential found its low states, of which a few were chosen to stand for the rest. The states were relaxed in DFT (VASP 6.6.1, r²SCAN+rVV10, PAW, a cutoff of 600 eV, no spin-orbit coupling and no U), keeping their symmetry. They were picked by the potential's energies, as the lowest states of the close polymorphs and of some unlike ones, with samples of the orderings, so some low states are left out. The relaxations used a coarser k-mesh than the final energies and bands. A structure is given by its space group, its conventional cell in Å and degrees, and one atom of each site, with its Wyckoff position and fractional coordinates. Wave vectors and meshes refer to the primitive cell that was calculated, which isn't always the one printed. An atom's neighbours are those within 1.2 times the distance of its nearest, with each distance scaled by the two atoms' covalent radii, and any within the sum of those radii.

F3-5, an ordering of polymorph F3, has 50 atoms in the cell that was calculated.
Its relaxation, from the learned potential's structure, with the volume in Å³/atom, the pressure in GPa, the largest force in eV/Å and the energy in meV/atom above the last step's:
11.941 +0.03 0.058 +0.17
11.704 +1.06 0.054 +0.87
11.931 -0.09 0.017 0.00
Relaxed:
P1; a 7.257, b 8.845, c 9.747, α 80.0, β 79.7, γ 78.3
Ca 0.933 0.069 0.063
Ca 0.079 0.340 0.235
Ca 0.372 0.755 0.626
Ca 0.718 0.719 0.273
Ca 0.040 0.115 0.681
Ca 0.659 0.390 0.849
Ca 0.441 0.068 0.064
Ca 0.884 0.730 0.628
Ca 0.233 0.720 0.273
Ca 0.159 0.390 0.854
Mg 0.950 0.021 0.401
Mg 0.737 0.424 0.527
Mg 0.550 0.733 0.950
Mg 0.509 0.053 0.397
Mg 0.323 0.429 0.503
Mg 0.050 0.732 0.952
Mg 0.590 0.368 0.200
Mg 0.522 0.118 0.692
H 0.674 0.660 0.512
H 0.938 0.803 0.387
H 0.823 0.202 0.261
H 0.607 0.662 0.769
H 0.488 0.804 0.131
H 0.834 0.471 0.346
H 0.541 0.264 0.469
H 0.370 0.030 0.579
H 0.473 0.473 0.647
H 0.013 0.202 0.454
H 0.732 0.240 0.664
H 0.988 0.797 0.133
H 0.156 0.220 0.050
H 0.143 0.002 0.236
H 0.249 0.281 0.659
H 0.204 0.639 0.519
H 0.395 0.211 0.261
H 0.117 0.652 0.774
H 0.074 0.911 0.565
H 0.175 0.473 0.362
H 0.900 0.459 0.663
H 0.713 0.990 0.526
H 0.944 0.240 0.864
H 0.431 0.853 0.387
H 0.448 0.234 0.852
H 0.498 0.534 0.327
H 0.649 0.231 0.054
H 0.677 0.986 0.226
S 0.269 0.934 0.876
S 0.828 0.527 0.036
S 0.767 0.935 0.861
S 0.333 0.525 0.039
Ca has 7 to 9 H/S at 2.13–3.05 Å (uncounted ones from 2.59); Mg has 5 to 7 H/S at 1.79–2.88 Å (uncounted ones from 2.32).
By those neighbours, the Ca polyhedra share corners, edges and faces with one another and form a three-dimensional network; the Mg polyhedra share corners and edges with one another and form sheets. All the bonds between cations and anions together form a three-dimensional network.

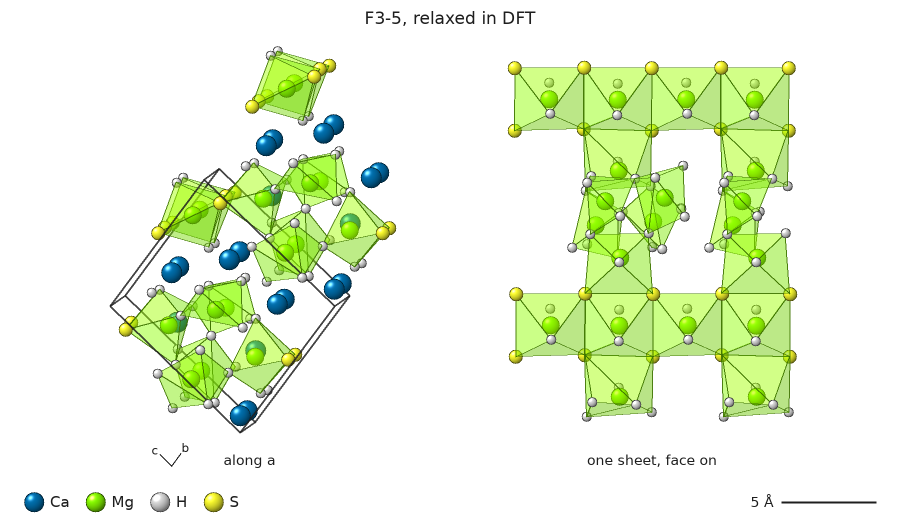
F3-5, relaxed in DFT, seen along a (left) and as one sheet, face on (right), with its conventional cell outlined. Polyhedra are drawn round Mg, and the bonds of Ca are left out.

Volume 11.93 Å³/atom. Energy +5.6 meV/atom above DFT's lowest, where the learned potential had +7.6 above its own lowest of these.
On the final k-mesh, 4×3×3, the largest force is 0.018 eV/Å.
The gap is 3.59 eV, and the smallest direct one 3.67 eV.
The valence top lies at k = (0.000, -0.333, 0.333) in the calculated cell's axes, and is, by the weights at the k-mesh's own edge, 70% H s, 14% Ca d and 10% S p. Its inverse masses along x, y and z are 0.41, 0.85 and 0.15 per electron mass.
The conduction bottom lies at k = (0.500, 0.333, 0.333) in the calculated cell's axes, and is, by the weights at the k-mesh's own edge, 65% Ca d, 14% Mg s, 7% Ca s, 4% H p and 4% Mg p. Its inverse masses along x, y and z are 1.61, 0.16 and 0.39 per electron mass.
The relaxation and the bands in r²SCAN+rVV10 took 2144 s on 16 CPU cores (AMD EPYC).
In our DFT code, on that code's own k-mesh, r²SCAN without rVV10 gives a gap of 3.60 eV and the hybrid with 23.0% exact exchange 5.07 eV. That share is 1/ε∞, with ε∞ = 4.35 from r²SCAN's linear response for F1-1, since this one's own ε∞ wasn't calculated. Adding the shift gives 5.06 eV.
The density of states per eV and atom, smeared by 0.1 eV, against the energy in eV from the valence top. An orbital's share counts only what lies in the atoms' spheres. Energies with no states are left out. Columns: total, H s, S p, Ca d.
-6.4: 0.01 0.00 0.00 0.00
-6.2: 0.08 0.02 0.00 0.00
-6.0: 0.08 0.02 0.00 0.00
-5.8: 0.02 0.00 0.00 0.00
-5.6: 0.01 0.00 0.00 0.00
-5.4: 0.05 0.01 0.00 0.00
-5.2: 0.07 0.01 0.00 0.00
-5.0: 0.10 0.02 0.00 0.00
-4.8: 0.12 0.02 0.00 0.00
-4.6: 0.15 0.03 0.00 0.00
-4.4: 0.16 0.03 0.00 0.00
-4.2: 0.17 0.03 0.01 0.00
-4.0: 0.20 0.03 0.01 0.00
-3.8: 0.22 0.04 0.01 0.00
-3.6: 0.20 0.04 0.01 0.00
-3.4: 0.22 0.04 0.01 0.00
-3.2: 0.23 0.05 0.01 0.00
-3.0: 0.27 0.05 0.01 0.01
-2.8: 0.31 0.06 0.02 0.01
-2.6: 0.30 0.06 0.01 0.01
-2.4: 0.35 0.08 0.02 0.01
-2.2: 0.37 0.08 0.02 0.01
-2.0: 0.36 0.07 0.02 0.01
-1.8: 0.37 0.07 0.03 0.02
-1.6: 0.45 0.09 0.04 0.02
-1.4: 0.44 0.08 0.04 0.02
-1.2: 0.48 0.09 0.04 0.03
-1.0: 0.47 0.09 0.05 0.03
-0.8: 0.49 0.10 0.05 0.03
-0.6: 0.51 0.10 0.05 0.03
-0.4: 0.40 0.07 0.05 0.02
-0.2: 0.24 0.06 0.02 0.01
0.0: 0.10 0.03 0.01 0.01
3.6: 0.09 0.00 0.00 0.02
3.8: 0.22 0.00 0.00 0.05
4.0: 0.29 0.00 0.00 0.08
4.2: 0.29 0.00 0.00 0.08
4.4: 0.33 0.00 0.00 0.10
4.6: 0.33 0.01 0.00 0.10
4.8: 0.41 0.01 0.00 0.14
5.0: 0.43 0.01 0.00 0.15
5.2: 0.41 0.01 0.00 0.15
5.4: 0.43 0.01 0.00 0.16
5.6: 0.46 0.01 0.00 0.18
5.8: 0.50 0.01 0.00 0.21
6.0: 0.48 0.01 0.00 0.21
6.2: 0.52 0.01 0.00 0.23
6.4: 0.53 0.01 0.00 0.24
6.6: 0.58 0.01 0.00 0.28
6.8: 0.58 0.01 0.01 0.29
7.0: 0.59 0.01 0.01 0.30
7.2: 0.60 0.01 0.01 0.31
7.4: 0.65 0.01 0.01 0.35
7.6: 0.67 0.02 0.01 0.38
7.8: 0.64 0.02 0.01 0.36

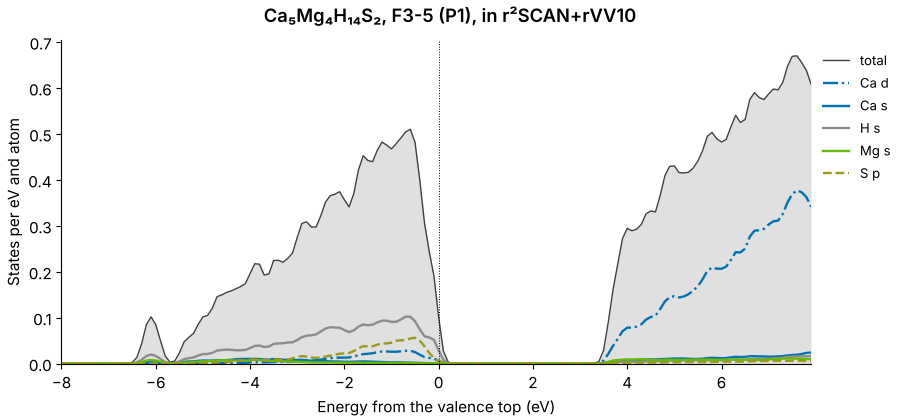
Density of states of F3-5, smeared by 0.1 eV. The gap on the k-mesh is 3.59 eV. The valence top has most weight on H s, and the conduction bottom on Ca d. No bands along a path were calculated for this cell of 50 atoms.

F3-53, an ordering of polymorph F3, has 50 atoms in the cell that was calculated.
Its relaxation, from the learned potential's structure, with the volume in Å³/atom, the pressure in GPa, the largest force in eV/Å and the energy in meV/atom above the last step's:
12.416 -0.94 1.383 +67.02
12.170 -0.16 1.384 +61.09
12.059 +0.06 1.270 +48.87
12.005 +0.15 1.103 +37.03
11.942 +0.17 0.931 +24.82
11.950 +0.10 0.736 +15.73
11.976 -0.05 0.534 +8.95
11.964 +0.03 0.325 +3.74
11.985 +0.01 0.457 +3.52
11.996 +0.08 0.436 +3.73
12.008 -0.14 0.379 +2.55
12.024 -0.21 0.387 +2.04
11.993 -0.03 0.644 +2.67
12.005 -0.14 0.335 +2.08
11.965 +0.10 0.531 +2.78
11.997 -0.05 0.302 +2.49
11.983 +0.05 0.408 +3.24
12.005 -0.16 0.327 +2.12
11.965 +0.08 0.363 +2.24
12.041 -0.18 0.483 +3.14
12.024 -0.24 0.387 +1.28
11.785 +0.80 0.386 +1.76
11.984 -0.04 0.235 +0.20
11.982 -0.06 0.116 +0.07
11.988 -0.09 0.028 0.00
Relaxed:
P1; a 7.236, b 8.921, c 9.833, α 78.4, β 78.6, γ 77.7
Ca 0.936 0.064 0.066
Ca 0.075 0.349 0.233
Ca 0.373 0.755 0.623
Ca 0.709 0.715 0.271
Ca 0.044 0.113 0.681
Ca 0.661 0.391 0.856
Ca 0.435 0.065 0.070
Ca 0.891 0.732 0.628
Ca 0.525 0.120 0.686
Ca 0.157 0.393 0.855
Mg 0.971 0.016 0.397
Mg 0.757 0.438 0.535
Mg 0.544 0.732 0.953
Mg 0.508 0.048 0.389
Mg 0.318 0.441 0.493
Mg 0.056 0.730 0.956
Mg 0.590 0.364 0.207
Mg 0.218 0.722 0.272
H 0.686 0.666 0.508
H 0.964 0.799 0.386
H 0.834 0.190 0.261
H 0.608 0.666 0.769
H 0.459 0.795 0.140
H 0.805 0.457 0.347
H 0.525 0.264 0.447
H 0.358 0.025 0.566
H 0.483 0.466 0.640
H 0.029 0.198 0.449
H 0.755 0.252 0.662
H 0.005 0.784 0.141
H 0.150 0.221 0.054
H 0.156 0.983 0.229
H 0.242 0.289 0.653
H 0.204 0.642 0.526
H 0.386 0.206 0.256
H 0.120 0.655 0.777
H 0.073 0.912 0.570
H 0.142 0.503 0.360
H 0.907 0.470 0.670
H 0.718 0.981 0.515
H 0.948 0.239 0.865
H 0.430 0.849 0.386
H 0.446 0.242 0.866
H 0.471 0.548 0.319
H 0.652 0.229 0.061
H 0.675 0.977 0.221
S 0.271 0.936 0.874
S 0.824 0.529 0.040
S 0.772 0.931 0.873
S 0.334 0.521 0.037
Ca has 7 to 9 H/S at 2.18–3.15 Å (uncounted ones from 2.61); Mg has 5 to 7 H/S at 1.79–3.09 Å (uncounted ones from 2.34).
By those neighbours, the Ca polyhedra share corners, edges and faces with one another and form a three-dimensional network; the Mg polyhedra share corners and edges with one another and form sheets. All the bonds between cations and anions together form a three-dimensional network.

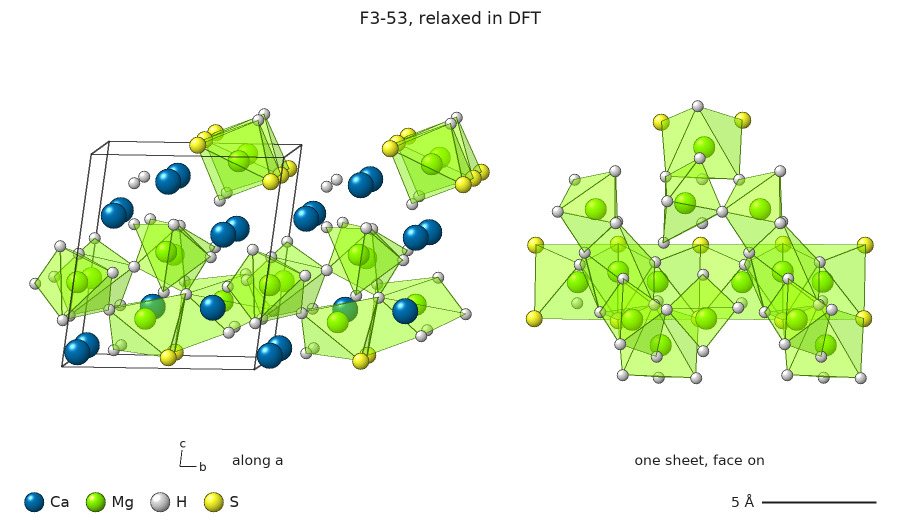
F3-53, relaxed in DFT, seen along a (left) and as one sheet, face on (right), with its conventional cell outlined. Polyhedra are drawn round Mg, and the bonds of Ca are left out.

Volume 11.99 Å³/atom. Energy +14.2 meV/atom above DFT's lowest, where the learned potential had +16.2 above its own lowest of these.
On the final k-mesh, 4×3×3, the largest force is 0.028 eV/Å.
The gap is 3.37 eV, and the smallest direct one 3.42 eV.
The valence top lies at k = (0.000, -0.333, 0.333) in the calculated cell's axes, and is, by the weights at the k-mesh's own edge, 71% H s, 13% Ca d and 10% S p. Its inverse masses along x, y and z are 0.47, 0.80 and 0.48 per electron mass.
The conduction bottom lies at k = (0.000, 0.000, 0.333) in the calculated cell's axes, and is, by the weights at the k-mesh's own edge, 62% Ca d, 13% Mg s, 6% Ca s, 6% Mg p and 4% H s. Its inverse masses along x, y and z are 0.67, 0.98 and 0.66 per electron mass.
The relaxation and the bands in r²SCAN+rVV10 took 8503 s on 16 CPU cores (AMD EPYC).
In our DFT code, on that code's own k-mesh, r²SCAN without rVV10 gives a gap of 3.40 eV and the hybrid with 23.0% exact exchange 4.85 eV. That share is 1/ε∞, with ε∞ = 4.35 from r²SCAN's linear response for F1-1, since this one's own ε∞ wasn't calculated. Adding the shift gives 4.83 eV.
The density of states per eV and atom, smeared by 0.1 eV, against the energy in eV from the valence top. An orbital's share counts only what lies in the atoms' spheres. Energies with no states are left out. Columns: total, S p, Ca d, H s.
-6.4: 0.01 0.00 0.00 0.00
-6.2: 0.04 0.00 0.00 0.01
-6.0: 0.07 0.00 0.00 0.01
-5.8: 0.06 0.00 0.00 0.01
-5.6: 0.07 0.00 0.00 0.01
-5.4: 0.05 0.00 0.00 0.01
-5.2: 0.06 0.00 0.00 0.01
-5.0: 0.08 0.00 0.00 0.02
-4.8: 0.13 0.00 0.00 0.03
-4.6: 0.13 0.00 0.00 0.02
-4.4: 0.19 0.01 0.00 0.03
-4.2: 0.20 0.01 0.00 0.04
-4.0: 0.19 0.01 0.00 0.03
-3.8: 0.20 0.01 0.00 0.04
-3.6: 0.18 0.01 0.00 0.03
-3.4: 0.22 0.01 0.00 0.04
-3.2: 0.23 0.01 0.00 0.05
-3.0: 0.31 0.01 0.01 0.06
-2.8: 0.31 0.02 0.01 0.06
-2.6: 0.32 0.02 0.01 0.07
-2.4: 0.36 0.02 0.01 0.08
-2.2: 0.36 0.02 0.01 0.08
-2.0: 0.39 0.03 0.01 0.07
-1.8: 0.42 0.03 0.02 0.08
-1.6: 0.43 0.03 0.02 0.09
-1.4: 0.42 0.04 0.02 0.08
-1.2: 0.45 0.04 0.02 0.09
-1.0: 0.47 0.05 0.03 0.09
-0.8: 0.51 0.05 0.03 0.10
-0.6: 0.50 0.06 0.03 0.10
-0.4: 0.36 0.04 0.02 0.07
-0.2: 0.19 0.01 0.01 0.05
0.0: 0.07 0.00 0.00 0.02
3.4: 0.07 0.00 0.02 0.00
3.6: 0.19 0.00 0.04 0.00
3.8: 0.22 0.00 0.06 0.00
4.0: 0.26 0.00 0.07 0.00
4.2: 0.28 0.00 0.08 0.00
4.4: 0.34 0.00 0.10 0.01
4.6: 0.39 0.00 0.13 0.01
4.8: 0.38 0.00 0.13 0.01
5.0: 0.40 0.00 0.14 0.01
5.2: 0.39 0.00 0.14 0.01
5.4: 0.46 0.00 0.18 0.01
5.6: 0.51 0.00 0.21 0.01
5.8: 0.48 0.00 0.20 0.01
6.0: 0.48 0.00 0.20 0.01
6.2: 0.52 0.00 0.23 0.01
6.4: 0.58 0.00 0.27 0.01
6.6: 0.59 0.00 0.28 0.01
6.8: 0.56 0.00 0.28 0.01
7.0: 0.57 0.01 0.29 0.01
7.2: 0.61 0.01 0.32 0.01
7.4: 0.63 0.01 0.35 0.01
7.6: 0.70 0.01 0.40 0.02
7.8: 0.65 0.01 0.37 0.02

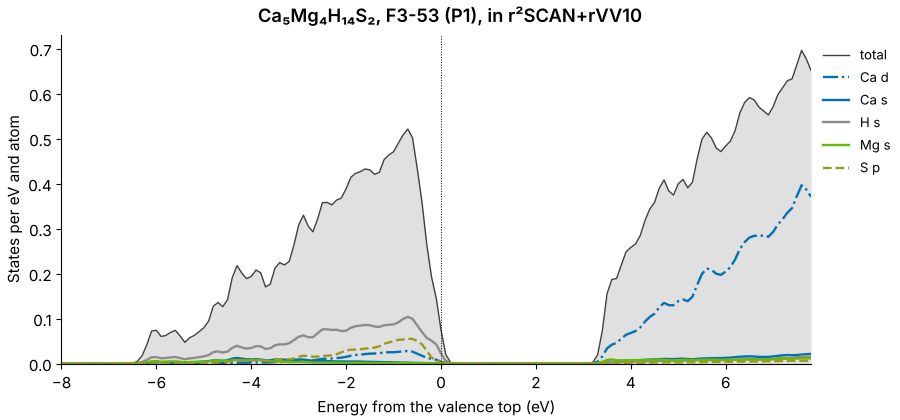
Density of states of F3-53, smeared by 0.1 eV. The gap on the k-mesh is 3.37 eV. The valence top has most weight on H s, and the conduction bottom on Ca d. No bands along a path were calculated for this cell of 50 atoms.

S152, an ordered state, has 50 atoms in the cell that was calculated.
Its relaxation, from the learned potential's structure, with the volume in Å³/atom, the pressure in GPa, the largest force in eV/Å and the energy in meV/atom above the last step's:
13.686 +0.06 0.104 +0.10
13.962 -0.89 0.108 +0.74
13.716 -0.08 0.014 0.00
Relaxed:
P1; a 3.721, b 7.403, c 24.974, α 85.5, β 89.5, γ 90.0
Ca 0.129 0.446 0.908
Ca 0.615 0.882 0.150
Ca 0.165 0.592 0.389
Ca 0.147 0.535 0.600
Ca 0.122 0.669 0.034
Ca 0.129 0.958 0.908
Ca 0.615 0.394 0.150
Ca 0.165 0.093 0.387
Ca 0.147 0.034 0.600
Ca 0.622 0.171 0.025
Mg 0.634 0.224 0.826
Mg 0.110 0.615 0.233
Mg 0.652 0.306 0.517
Mg 0.642 0.262 0.682
Mg 0.634 0.724 0.828
Mg 0.110 0.116 0.231
Mg 0.652 0.807 0.517
Mg 0.642 0.762 0.683
H 0.116 0.641 0.138
H 0.104 0.595 0.305
H 0.151 0.301 0.536
H 0.143 0.268 0.661
H 0.629 0.200 0.917
H 0.620 0.482 0.063
H 0.111 0.868 0.211
H 0.650 0.551 0.536
H 0.643 0.518 0.662
H 0.133 0.219 0.846
H 0.611 0.621 0.211
H 0.647 0.285 0.599
H 0.638 0.243 0.754
H 0.124 0.358 0.994
H 0.633 0.466 0.845
H 0.100 0.096 0.303
H 0.151 0.801 0.536
H 0.143 0.768 0.662
H 0.124 0.001 0.994
H 0.111 0.374 0.211
H 0.651 0.051 0.537
H 0.643 0.018 0.661
H 0.133 0.719 0.845
H 0.611 0.121 0.212
H 0.647 0.784 0.599
H 0.638 0.743 0.755
H 0.620 0.840 0.063
H 0.633 0.972 0.846
S 0.662 0.333 0.418
S 0.117 0.147 0.115
S 0.627 0.693 0.942
S 0.662 0.835 0.418
Ca has 5 to 12 H/S at 2.10–2.96 Å (uncounted ones from 2.46); Mg has 5 or 6 H/S at 1.79–2.89 Å (uncounted ones from 2.05).
By those neighbours, the Ca polyhedra share corners, edges and faces with one another and form sheets; the Mg polyhedra share corners with one another and form sheets. All the bonds between cations and anions together form isolated groups and a three-dimensional network.

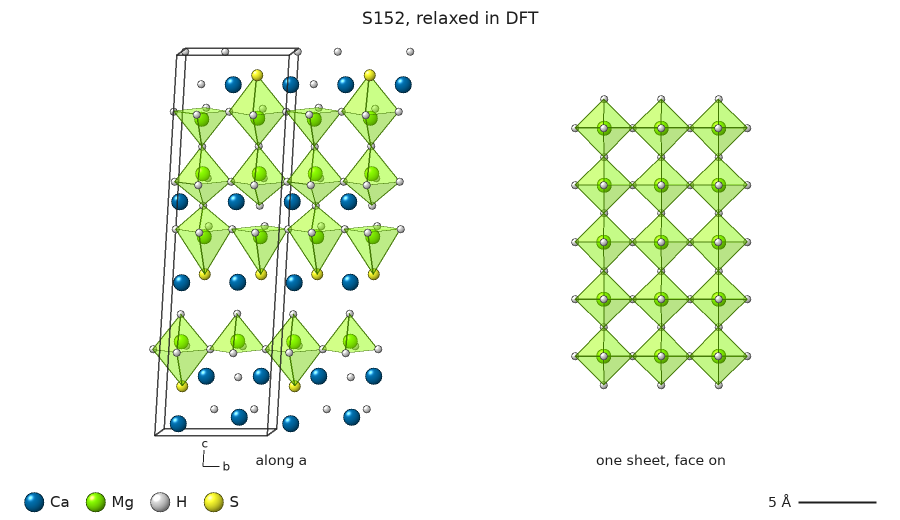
S152, relaxed in DFT, seen along a (left) and as one sheet, face on (right), with its conventional cell outlined. Polyhedra are drawn round Mg, and the bonds of Ca are left out.

Volume 13.72 Å³/atom. Energy +18.2 meV/atom above DFT's lowest, where the learned potential had +13.3 above its own lowest of these.
On the final k-mesh, 6×3×1, the largest force is 0.017 eV/Å.
The gap is 2.39 eV, and the smallest direct one 2.42 eV.
The valence top lies at k = (0.000, 0.000, 0.000) in the calculated cell's axes, and is, by the weights at the k-mesh's own edge, 61% H s, 24% Ca d and 12% S p. Its inverse masses along x, y and z are 0.80, 1.22 and 0.00 per electron mass.
The conduction bottom lies at k = (0.500, 0.000, 0.000) in the calculated cell's axes, and is, by the weights at the k-mesh's own edge, 80% Ca d, 10% Ca s and 3% H p. Its inverse masses along x, y and z are 2.62, 1.06 and -0.01 per electron mass.
The relaxation and the bands in r²SCAN+rVV10 took 3541 s on 16 CPU cores (Intel(R) Xeon(R) Processor).
In our DFT code, on that code's own k-mesh, r²SCAN without rVV10 gives a gap of 2.46 eV and the hybrid with 23.0% exact exchange 3.88 eV. That share is 1/ε∞, with ε∞ = 4.35 from r²SCAN's linear response for F1-1, since this one's own ε∞ wasn't calculated. Adding the shift gives 3.81 eV.
The density of states per eV and atom, smeared by 0.1 eV, against the energy in eV from the valence top. An orbital's share counts only what lies in the atoms' spheres. Energies with no states are left out. Columns: total, H s, S p, Ca d.
-7.6: 0.01 0.00 0.00 0.00
-7.4: 0.03 0.01 0.00 0.00
-7.2: 0.03 0.01 0.00 0.00
-7.0: 0.03 0.01 0.00 0.00
-6.6: 0.03 0.01 0.00 0.00
-6.4: 0.07 0.02 0.00 0.00
-6.2: 0.10 0.02 0.00 0.00
-6.0: 0.09 0.02 0.00 0.00
-5.8: 0.10 0.02 0.00 0.00
-5.6: 0.14 0.03 0.00 0.00
-5.4: 0.12 0.03 0.00 0.00
-5.2: 0.13 0.03 0.00 0.00
-5.0: 0.16 0.04 0.00 0.00
-4.8: 0.10 0.02 0.00 0.00
-4.6: 0.13 0.03 0.00 0.00
-4.4: 0.15 0.04 0.00 0.00
-4.2: 0.11 0.03 0.00 0.00
-4.0: 0.17 0.04 0.01 0.00
-3.8: 0.25 0.06 0.01 0.01
-3.6: 0.32 0.07 0.01 0.01
-3.4: 0.28 0.06 0.01 0.01
-3.2: 0.38 0.07 0.03 0.01
-3.0: 0.42 0.08 0.03 0.01
-2.8: 0.43 0.09 0.03 0.01
-2.6: 0.50 0.10 0.04 0.01
-2.4: 0.46 0.08 0.04 0.01
-2.2: 0.33 0.06 0.03 0.01
-2.0: 0.51 0.08 0.06 0.02
-1.8: 0.51 0.09 0.05 0.02
-1.6: 0.45 0.09 0.05 0.02
-1.4: 0.32 0.07 0.03 0.01
-1.2: 0.32 0.05 0.04 0.02
-1.0: 0.31 0.06 0.03 0.02
-0.8: 0.28 0.05 0.03 0.02
-0.6: 0.12 0.02 0.01 0.01
-0.4: 0.07 0.02 0.00 0.01
-0.2: 0.03 0.01 0.00 0.00
0.0: 0.01 0.00 0.00 0.00
2.4: 0.03 0.00 0.00 0.01
2.6: 0.04 0.00 0.00 0.01
2.8: 0.05 0.00 0.00 0.01
3.0: 0.12 0.00 0.00 0.03
3.2: 0.22 0.00 0.00 0.06
3.4: 0.26 0.00 0.00 0.06
3.6: 0.34 0.00 0.00 0.08
3.8: 0.37 0.00 0.00 0.12
4.0: 0.46 0.00 0.00 0.15
4.2: 0.57 0.01 0.00 0.19
4.4: 0.46 0.01 0.00 0.16
4.6: 0.39 0.01 0.00 0.16
4.8: 0.44 0.01 0.00 0.18
5.0: 0.53 0.01 0.00 0.21
5.2: 0.53 0.01 0.00 0.24
5.4: 0.70 0.01 0.00 0.31
5.6: 0.66 0.01 0.00 0.29
5.8: 0.56 0.01 0.00 0.24
6.0: 0.59 0.02 0.00 0.24
6.2: 0.62 0.01 0.00 0.28
6.4: 0.69 0.01 0.01 0.34
6.6: 0.67 0.01 0.01 0.36
6.8: 0.70 0.01 0.01 0.37

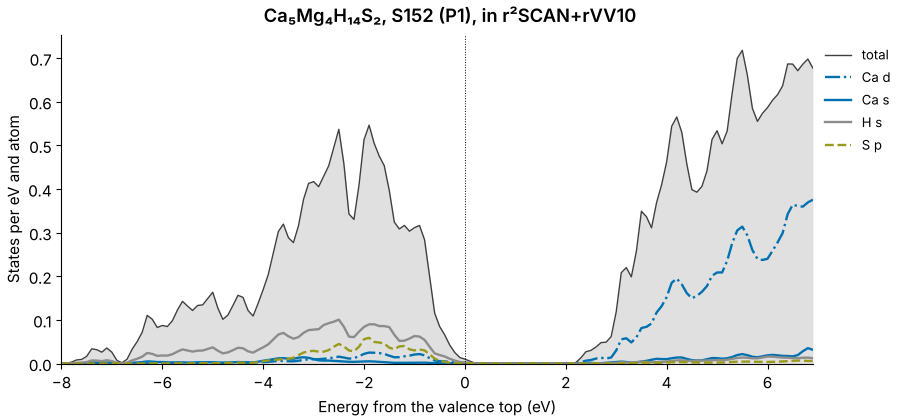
Density of states of S152, smeared by 0.1 eV. The gap on the k-mesh is 2.39 eV. The valence top has most weight on H s, and the conduction bottom on Ca d. No bands along a path were calculated for this cell of 50 atoms.

S173, an ordered state, has 25 atoms in the cell that was calculated.
Its relaxation, from the learned potential's structure, with the volume in Å³/atom, the pressure in GPa, the largest force in eV/Å and the energy in meV/atom above the last step's:
12.604 +0.06 0.038 +0.06
12.354 +1.05 0.037 +1.02
12.644 -0.17 0.033 0.00
Relaxed:
P-1; a 6.266, b 6.880, c 8.417, α 82.9, β 78.1, γ 63.0
Ca 2i 0.816 0.869 0.650
Ca 1h 0.500 0.500 0.500
Ca 2i 0.314 0.801 0.888
Mg 2i 0.129 0.697 0.247
Mg 2i 0.753 0.634 0.098
H 2i 0.191 0.633 0.733
H 2i 0.090 0.970 0.139
H 2i 0.914 0.381 0.957
H 2i 0.462 0.604 0.121
H 2i 0.697 0.592 0.667
H 2i 0.835 0.197 0.561
H 2i 0.341 0.190 0.087
S 2i 0.682 0.845 0.334
Ca has 7 or 8 H/S at 2.24–3.14 Å (uncounted ones from 2.49); Mg has 5 or 6 H/S at 1.88–2.49 Å (uncounted ones from 2.12).
By those neighbours, the Ca polyhedra share corners and edges with one another and form a three-dimensional network; the Mg polyhedra share corners and edges with one another and form chains. All the bonds between cations and anions together form a three-dimensional network.

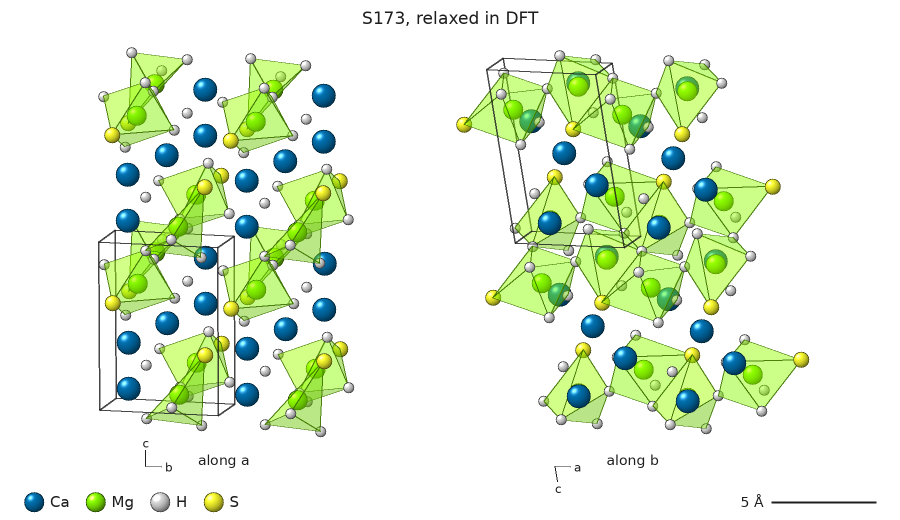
S173, relaxed in DFT, seen along a (left) and along b (right), with its conventional cell outlined. Polyhedra are drawn round Mg, and the bonds of Ca are left out.

Volume 12.64 Å³/atom. Energy +16.8 meV/atom above DFT's lowest, where the learned potential had +14.3 above its own lowest of these.
On the final k-mesh, 4×4×3, the largest force is 0.032 eV/Å.
The gap is 2.79 eV, and the smallest direct one 3.30 eV.
The valence top lies at Γ, and is, by the weights at the k-mesh's own edge, 74% H s, 12% S p and 7% Ca d. Its inverse masses along x, y and z are 0.99, 1.18 and 0.87 per electron mass.
The conduction bottom lies at Y, and is, by the weights at the k-mesh's own edge, 76% Ca d, 8% Ca s and 4% Mg p. Its inverse masses along x, y and z are 1.05, 2.11 and 0.36 per electron mass.
The relaxation and the bands in r²SCAN+rVV10 took 557 s on 16 CPU cores (AMD EPYC).
In our DFT code, on that code's own k-mesh, r²SCAN without rVV10 gives a gap of 3.01 eV and the hybrid with 23.0% exact exchange 4.46 eV. That share is 1/ε∞, with ε∞ = 4.35 from r²SCAN's linear response for F1-1, since this one's own ε∞ wasn't calculated. Adding the shift gives 4.24 eV.
The bands nearest the valence top, in eV from it:
Γ: -2.11 -2.10 -1.97 -1.33 -1.28 -1.11 -0.63 0.00 3.29 3.65 4.04 4.31 4.53 4.60 4.83 4.93
X: -2.09 -1.97 -1.58 -1.38 -1.36 -1.23 -0.64 -0.33 3.18 3.90 3.99 4.21 4.24 4.74 4.80 5.01
Y: -1.71 -1.71 -1.24 -1.22 -1.01 -0.97 -0.65 -0.54 2.79 3.48 3.83 3.93 4.31 4.67 4.78 4.80
Z: -1.74 -1.43 -1.41 -1.25 -1.24 -0.79 -0.65 -0.52 3.49 3.57 3.85 4.24 4.25 4.46 4.67 4.78
R: -1.61 -1.42 -1.40 -1.30 -1.24 -1.13 -0.96 -0.72 3.54 3.67 3.77 3.94 4.32 4.64 4.68 4.99
T: -1.65 -1.52 -1.41 -1.28 -1.17 -0.69 -0.65 -0.53 3.27 3.72 3.87 4.23 4.23 4.41 4.54 4.71
U: -1.77 -1.57 -1.52 -1.29 -1.19 -0.88 -0.59 -0.32 3.41 3.66 4.07 4.16 4.48 4.50 4.55 4.72
V: -1.98 -1.86 -1.37 -1.31 -0.98 -0.82 -0.67 -0.62 2.85 3.79 3.85 4.08 4.33 4.57 4.67 4.85
0.5 of the way from Γ to X: -2.09 -1.93 -1.87 -1.49 -1.25 -1.03 -0.76 -0.12 3.24 3.77 3.97 4.27 4.38 4.66 4.85 5.04
0.5 of the way from Y to Γ: -2.00 -1.84 -1.43 -1.33 -1.19 -1.07 -0.72 -0.22 3.14 3.59 3.81 3.97 4.52 4.69 4.81 4.99
0.5 of the way from Γ to Z: -2.04 -1.83 -1.66 -1.53 -1.10 -0.84 -0.56 -0.22 3.39 3.65 4.04 4.22 4.48 4.55 4.61 4.86
0.5 of the way from R to Γ: -1.81 -1.79 -1.68 -1.54 -1.15 -1.06 -0.73 -0.37 3.41 3.64 4.00 4.18 4.55 4.57 4.69 4.86
0.5 of the way from Γ to T: -2.02 -1.83 -1.58 -1.52 -0.97 -0.82 -0.55 -0.40 3.39 3.54 4.04 4.13 4.47 4.62 4.71 4.76
0.5 of the way from U to Γ: -1.91 -1.79 -1.64 -1.44 -1.26 -0.97 -0.60 -0.12 3.37 3.77 4.07 4.11 4.43 4.54 4.71 4.84
0.5 of the way from Γ to V: -1.98 -1.91 -1.50 -1.29 -1.18 -1.05 -0.92 -0.34 3.08 3.74 3.94 4.06 4.41 4.71 4.76 5.02
The density of states per eV and atom, smeared by 0.1 eV, against the energy in eV from the valence top. An orbital's share counts only what lies in the atoms' spheres. Energies with no states are left out. Columns: total, H s, S p, Ca d.
-6.4: 0.02 0.00 0.00 0.00
-6.2: 0.12 0.02 0.00 0.00
-6.0: 0.13 0.03 0.00 0.00
-5.8: 0.07 0.01 0.00 0.00
-5.6: 0.08 0.02 0.00 0.00
-5.4: 0.07 0.01 0.00 0.00
-5.2: 0.03 0.01 0.00 0.00
-5.0: 0.17 0.03 0.00 0.00
-4.8: 0.16 0.03 0.00 0.00
-4.6: 0.17 0.03 0.00 0.00
-4.4: 0.12 0.03 0.00 0.00
-4.2: 0.11 0.02 0.00 0.00
-4.0: 0.14 0.03 0.00 0.00
-3.8: 0.20 0.04 0.01 0.00
-3.6: 0.26 0.05 0.01 0.00
-3.4: 0.32 0.07 0.01 0.01
-3.2: 0.27 0.05 0.01 0.01
-3.0: 0.30 0.06 0.01 0.01
-2.8: 0.32 0.07 0.01 0.01
-2.6: 0.43 0.09 0.02 0.01
-2.4: 0.46 0.09 0.03 0.02
-2.2: 0.46 0.09 0.03 0.02
-2.0: 0.47 0.09 0.04 0.02
-1.8: 0.46 0.09 0.04 0.02
-1.6: 0.44 0.08 0.04 0.02
-1.4: 0.47 0.08 0.06 0.02
-1.2: 0.43 0.07 0.06 0.02
-1.0: 0.35 0.06 0.04 0.02
-0.8: 0.38 0.07 0.04 0.02
-0.6: 0.31 0.07 0.03 0.01
-0.4: 0.17 0.05 0.01 0.01
-0.2: 0.09 0.03 0.00 0.00
0.0: 0.02 0.01 0.00 0.00
2.8: 0.02 0.00 0.00 0.01
3.0: 0.08 0.00 0.00 0.02
3.2: 0.12 0.00 0.00 0.03
3.4: 0.19 0.00 0.00 0.06
3.6: 0.24 0.00 0.00 0.07
3.8: 0.33 0.00 0.00 0.10
4.0: 0.34 0.00 0.00 0.10
4.2: 0.36 0.00 0.00 0.12
4.4: 0.45 0.01 0.00 0.16
4.6: 0.50 0.01 0.00 0.18
4.8: 0.45 0.01 0.00 0.17
5.0: 0.43 0.01 0.00 0.17
5.2: 0.46 0.01 0.00 0.20
5.4: 0.52 0.01 0.00 0.24
5.6: 0.56 0.01 0.00 0.27
5.8: 0.66 0.01 0.00 0.33
6.0: 0.60 0.01 0.00 0.31
6.2: 0.60 0.01 0.00 0.32
6.4: 0.58 0.01 0.00 0.31
6.6: 0.64 0.01 0.00 0.34
6.8: 0.73 0.01 0.01 0.41
7.0: 0.73 0.01 0.01 0.42
7.2: 0.68 0.02 0.01 0.36
7.4: 0.53 0.01 0.01 0.27

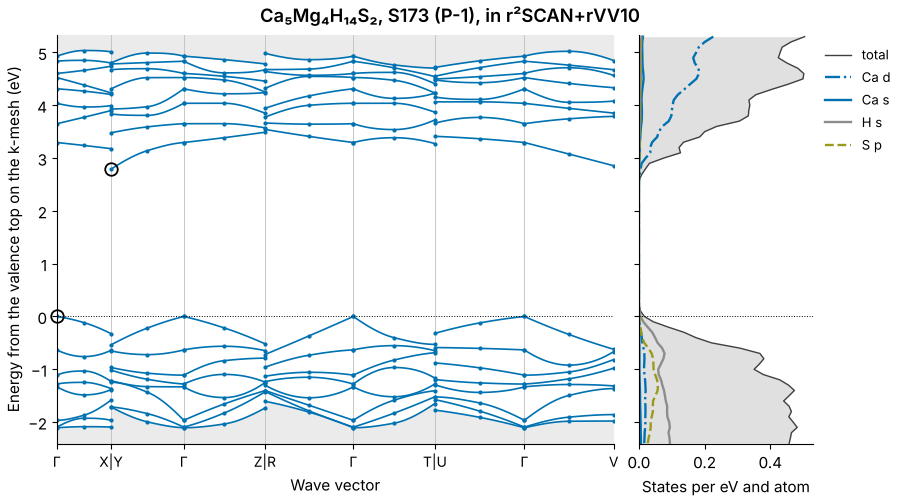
Bands and density of states of S173, in its cell of 25 atoms. The gap is 2.79 eV and indirect. The valence top lies at Γ with most weight on H s, and the conduction bottom at Y with most on Ca d. Dots are calculated levels and lines join them in order of energy; only 16 bands round the valence top were kept, and any others lie in the grey areas. Rings mark the band edges.

S638, an ordered state, has 25 atoms in the cell that was calculated.
Its relaxation, from the learned potential's structure, with the volume in Å³/atom, the pressure in GPa, the largest force in eV/Å and the energy in meV/atom above the last step's:
12.692 +0.02 0.059 +0.13
12.439 +0.91 0.061 +0.81
12.689 -0.11 0.025 0.00
Relaxed:
Cm; a 17.933, b 3.694, c 12.219, α 90.0, β 128.4, γ 90.0
Ca 2a 0.912 0.500 0.552
Ca 2a 0.148 0.000 0.652
Ca 2a 0.330 0.500 0.997
Ca 2a 0.101 0.000 0.891
Ca 2a 0.159 0.000 0.334
Mg 2a 0.966 0.500 0.294
Mg 2a 0.521 0.000 0.021
Mg 2a 0.766 0.000 0.245
Mg 2a 0.314 0.500 0.647
H 2a 0.556 0.500 0.035
H 2a 0.940 0.000 0.688
H 2a 0.990 0.000 0.207
H 2a 0.023 0.500 0.870
H 2a 0.637 0.000 0.210
H 2a 0.405 0.000 0.980
H 2a 0.223 0.000 0.880
H 2a 0.761 0.500 0.283
H 2a 0.789 0.000 0.448
H 2a 0.281 0.500 0.771
H 2a 0.706 0.000 0.049
H 2a 0.848 0.500 0.127
H 2a 0.812 0.500 0.611
H 2a 0.083 0.500 0.718
S 2a 0.136 0.500 0.476
S 2a 0.943 0.000 0.414
Ca has 4 to 9 H/S at 2.22–2.94 Å (uncounted ones from 2.53); Mg has 4 or 5 H/S at 1.81–2.54 Å (uncounted ones from 2.18).
By those neighbours, the Ca polyhedra share corners, edges and faces with one another and form sheets; the Mg polyhedra share corners with one another and form chains. All the bonds between cations and anions together form isolated groups and a three-dimensional network.

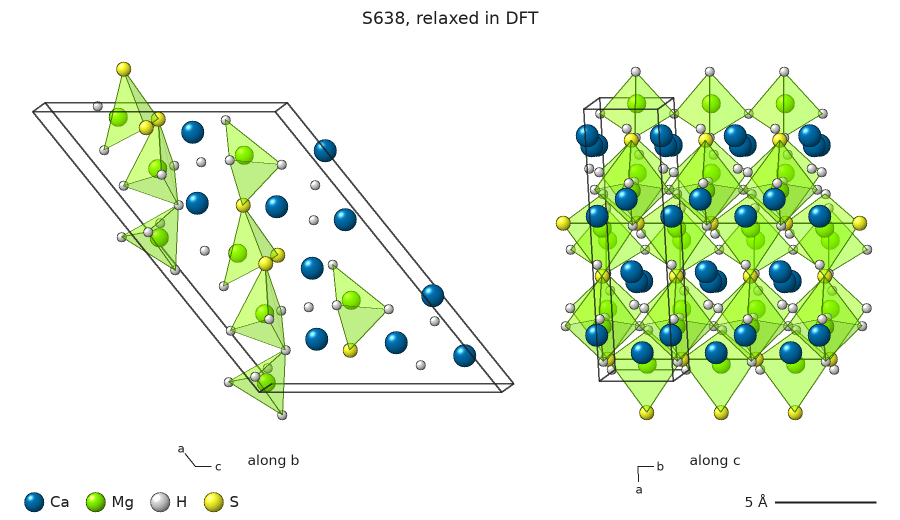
S638, relaxed in DFT, seen along b (left) and along c (right), with its conventional cell outlined. Polyhedra are drawn round Mg, and the bonds of Ca are left out.

Volume 12.69 Å³/atom. Energy +29.6 meV/atom above DFT's lowest, where the learned potential had +29.2 above its own lowest of these.
On the final k-mesh, 7×3×3, the largest force is 0.027 eV/Å.
The gap is 3.07 eV, and the smallest direct one 3.49 eV.
The valence top lies at Y_2, and is, by the weights at the k-mesh's own edge, 79% H s, 11% Ca d, 4% S p and 3% Mg d. Its inverse masses along x, y and z are 0.48, 0.83 and 1.63 per electron mass.
The conduction bottom lies at k = (0.429, 0.333, 0.333) in the calculated cell's axes, and is, by the weights at the k-mesh's own edge, 63% Ca d, 18% Ca s, 7% Mg s and 3% H p. Its inverse masses along x, y and z are 1.13, 0.66 and 0.91 per electron mass.
The relaxation and the bands in r²SCAN+rVV10 took 676 s on 16 CPU cores (AMD EPYC).
In our DFT code, on that code's own k-mesh, r²SCAN without rVV10 gives a gap of 3.20 eV and the hybrid with 23.0% exact exchange 4.64 eV. That share is 1/ε∞, with ε∞ = 4.35 from r²SCAN's linear response for F1-1, since this one's own ε∞ wasn't calculated. Adding the shift gives 4.50 eV.
The bands nearest the valence top, in eV from it:
Γ: -1.29 -1.07 -0.92 -0.80 -0.57 -0.55 -0.37 -0.17 3.35 3.93 4.34 4.75 4.91 5.20 5.22 5.27
C: -1.95 -1.77 -1.70 -1.65 -1.44 -1.24 -1.10 -0.71 3.17 3.83 3.85 3.90 4.32 4.49 4.75 4.89
C_2: -1.95 -1.77 -1.70 -1.65 -1.44 -1.24 -1.10 -0.71 3.17 3.83 3.85 3.90 4.32 4.49 4.75 4.89
Y_2: -1.06 -1.01 -0.93 -0.73 -0.58 -0.41 -0.35 0.07 3.72 4.22 4.43 4.57 4.70 4.88 5.04 5.30
M_2: -1.13 -1.06 -1.05 -0.96 -0.70 -0.58 -0.52 -0.08 3.79 4.01 4.49 4.79 4.85 5.07 5.10 5.38
D: -1.92 -1.80 -1.70 -1.63 -1.45 -1.24 -1.07 -0.78 3.30 3.74 3.86 3.94 4.28 4.51 4.71 4.81
D_2: -1.92 -1.80 -1.70 -1.63 -1.45 -1.24 -1.07 -0.78 3.30 3.74 3.86 3.94 4.28 4.51 4.71 4.81
A: -1.10 -1.07 -0.84 -0.57 -0.53 -0.45 -0.33 -0.05 3.57 3.78 4.19 4.69 4.96 5.18 5.24 5.32
L_2: -1.98 -1.84 -1.68 -1.56 -1.41 -1.25 -1.07 -0.82 3.33 3.73 3.75 4.07 4.24 4.43 4.75 4.83
V_2: -1.88 -1.83 -1.66 -1.58 -1.39 -1.24 -1.15 -0.77 3.26 3.62 3.81 4.13 4.25 4.57 4.78 4.88
0.5 of the way from Γ to C: -1.52 -1.37 -1.34 -1.28 -1.20 -1.06 -0.87 -0.56 3.55 3.66 4.10 4.39 4.53 4.68 5.02 5.09
0.5 of the way from C_2 to Y_2: -1.64 -1.54 -1.44 -1.08 -0.94 -0.78 -0.63 -0.30 3.32 4.10 4.24 4.45 4.61 4.71 4.80 4.93
0.5 of the way from Y_2 to Γ: -1.07 -1.04 -0.94 -0.70 -0.58 -0.55 -0.35 -0.07 3.50 4.09 4.41 4.58 4.84 5.10 5.12 5.31
0.5 of the way from Γ to M_2: -1.27 -1.07 -0.99 -0.81 -0.60 -0.58 -0.50 -0.10 3.55 3.96 4.41 4.76 4.95 5.10 5.13 5.35
0.5 of the way from M_2 to D: -1.69 -1.58 -1.22 -1.14 -1.12 -0.97 -0.66 -0.48 3.40 3.90 4.05 4.28 4.34 4.82 4.89 5.00
0.5 of the way from D_2 to A: -1.72 -1.48 -1.33 -1.18 -1.16 -0.83 -0.76 -0.53 3.47 3.96 4.16 4.24 4.51 4.69 4.87 5.12
0.5 of the way from A to Γ: -1.07 -1.00 -0.92 -0.73 -0.59 -0.57 -0.34 -0.06 3.44 3.88 4.31 4.61 4.98 5.19 5.21 5.32
0.5 of the way from L_2 to Γ: -1.48 -1.40 -1.30 -1.18 -1.11 -1.02 -0.83 -0.52 3.54 3.75 4.01 4.39 4.56 4.75 5.01 5.07
0.5 of the way from Γ to V_2: -1.53 -1.49 -1.32 -1.20 -1.09 -0.91 -0.83 -0.52 3.51 3.77 4.14 4.39 4.44 4.73 4.99 5.12
The density of states per eV and atom, smeared by 0.1 eV, against the energy in eV from the valence top. An orbital's share counts only what lies in the atoms' spheres. Energies with no states are left out. Columns: total, H s, S p, Ca d.
-6.2: 0.02 0.00 0.00 0.00
-6.0: 0.07 0.01 0.00 0.00
-5.8: 0.08 0.02 0.00 0.00
-5.6: 0.05 0.01 0.00 0.00
-5.4: 0.12 0.02 0.00 0.00
-5.2: 0.10 0.02 0.00 0.00
-5.0: 0.06 0.01 0.00 0.00
-4.8: 0.11 0.02 0.00 0.00
-4.6: 0.17 0.03 0.00 0.00
-4.4: 0.13 0.02 0.00 0.00
-4.2: 0.20 0.04 0.01 0.00
-4.0: 0.21 0.04 0.01 0.00
-3.8: 0.23 0.04 0.01 0.00
-3.6: 0.21 0.03 0.01 0.00
-3.4: 0.21 0.03 0.01 0.00
-3.2: 0.21 0.04 0.01 0.00
-3.0: 0.33 0.06 0.02 0.01
-2.8: 0.35 0.06 0.02 0.01
-2.6: 0.39 0.08 0.02 0.01
-2.4: 0.37 0.08 0.02 0.01
-2.2: 0.41 0.08 0.02 0.01
-2.0: 0.42 0.09 0.02 0.02
-1.8: 0.48 0.10 0.03 0.02
-1.6: 0.51 0.09 0.04 0.02
-1.4: 0.46 0.09 0.04 0.02
-1.2: 0.51 0.10 0.05 0.03
-1.0: 0.47 0.09 0.05 0.02
-0.8: 0.38 0.07 0.04 0.02
-0.6: 0.39 0.07 0.05 0.02
-0.4: 0.20 0.05 0.02 0.01
-0.2: 0.10 0.03 0.00 0.01
0.0: 0.05 0.02 0.00 0.00
3.0: 0.01 0.00 0.00 0.00
3.2: 0.08 0.00 0.00 0.02
3.4: 0.16 0.00 0.00 0.04
3.6: 0.23 0.00 0.00 0.06
3.8: 0.22 0.00 0.00 0.06
4.0: 0.30 0.00 0.00 0.09
4.2: 0.36 0.01 0.00 0.11
4.4: 0.36 0.01 0.00 0.12
4.6: 0.37 0.01 0.00 0.13
4.8: 0.44 0.01 0.00 0.16
5.0: 0.47 0.01 0.00 0.18
5.2: 0.43 0.01 0.00 0.16
5.4: 0.53 0.01 0.00 0.20
5.6: 0.58 0.01 0.00 0.24
5.8: 0.64 0.01 0.00 0.28
6.0: 0.58 0.01 0.00 0.27
6.2: 0.59 0.01 0.00 0.28
6.4: 0.63 0.01 0.00 0.32
6.6: 0.67 0.01 0.00 0.36
6.8: 0.65 0.01 0.00 0.36
7.0: 0.75 0.02 0.01 0.42
7.2: 0.71 0.02 0.01 0.41
7.4: 0.63 0.02 0.01 0.35

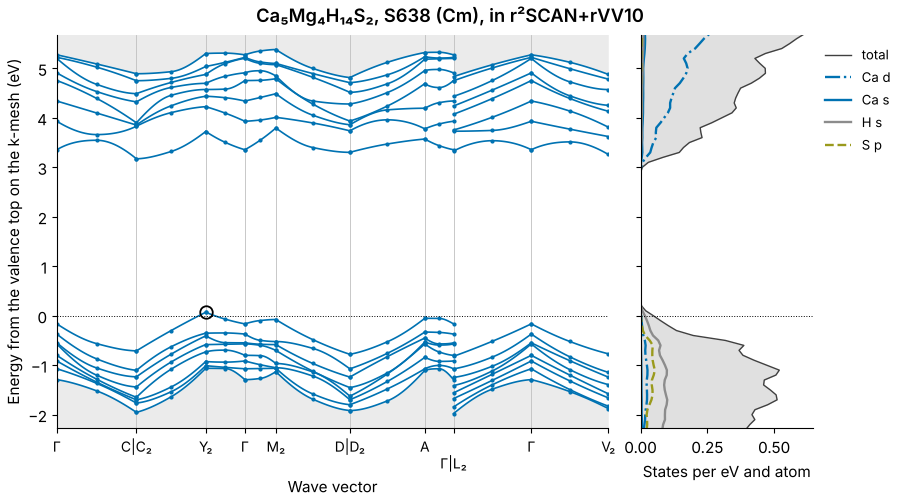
Bands and density of states of S638, in its cell of 25 atoms. The gap is 3.07 eV and indirect. The valence top lies at Y₂ with most weight on H s, and the conduction bottom at k = (0.43, 0.33, 0.33) in the calculated cell's axes with most on Ca d. Dots are calculated levels and lines join them in order of energy; only 16 bands round the valence top were kept, and any others lie in the grey areas. A ring marks the valence top.
